# Permittivity and Born charges: Sr2SnB12O21, polymorph F1

The nominal charges in Sr2SnB12O21 are Sr +2, Sn +2, B +3 and O -2.

The state of this polymorph that was run is F1-1.

## The electrons' response

A steady field polarises the electrons while the nuclei stay where they are. Density-functional perturbation theory gives that response, local fields included, here in r²SCAN in our DFT code, starting from a mesh of 4×3×3 k-points. The cell is the one that was relaxed for the vibrations, in r²SCAN+rVV10, and the axes are its Cartesian ones. The gap in this run is 5.22 eV.

It returned the following, as our script lays it out, with the sites numbered from 0 in the order B1, B2, B3, B4, B5, B6, B7, B8, B9, B10, B11, B12, O1, O2, O3, O4, O5, O6, O7, O8, O9, O10, O11, O12, O13, O14, O15, O16, O17, O18, O19, O20, O21, Sr1, Sr2, Sn1.

```
  ε∞ (high-frequency dielectric tensor):
        3.284218    -0.011603    -0.016409
       -0.011603     3.280410     0.016172
       -0.016409     0.016172     3.301653
  Born effective charges Z* (e; rows j = field, columns β = displacement):
    site 0:
          2.399333     0.024890    -0.146654
          0.031012     2.741346     0.037754
          0.123504     0.037562     2.714480
    site 1:
          2.441159     0.118895    -0.002407
         -0.036310     2.638185    -0.017054
          0.092390    -0.016720     2.552811
    site 2:
          2.454547     0.041440     0.006341
         -0.013730     2.702801    -0.047074
         -0.013074     0.121232     2.792710
    site 3:
          2.511487     0.083504     0.138339
          0.062690     2.898100     0.110004
          0.044726    -0.133739     2.294668
    site 4:
          2.849121     0.189918     0.086688
          0.145746     2.625782     0.095640
          0.066336    -0.013076     2.392247
    site 5:
          2.552650     0.231913     0.136465
         -0.044208     2.610311    -0.061504
          0.137400     0.078839     2.617754
    site 6:
          2.842598    -0.297069    -0.018414
         -0.238455     2.346111     0.107029
         -0.134212     0.234603     2.441959
    site 7:
          2.554193     0.076886     0.173278
          0.107063     2.685267     0.093892
          0.332608     0.173287     2.376139
    site 8:
          2.341322    -0.185512    -0.098390
          0.015215     2.357915     0.196320
         -0.077927     0.022848     2.950973
    site 9:
          2.281903    -0.003182     0.207229
          0.117059     3.088288     0.071108
          0.080516     0.000202     2.275428
    site 10:
          2.483872     0.090959    -0.013760
         -0.048885     2.879656    -0.072378
         -0.122111    -0.046309     2.369254
    site 11:
          2.565073    -0.027312     0.085140
          0.112121     2.597041     0.144024
         -0.063225     0.047867     2.567055
    site 12:
         -1.739477    -0.625342     0.159788
         -0.617952    -2.175689     0.179101
          0.160373     0.244948    -1.755440
    site 13:
         -1.808472     0.431139     0.180298
          0.510121    -1.731437     0.208634
          0.075403     0.202873    -2.058238
    site 14:
         -1.451131    -0.025874    -0.201429
         -0.066959    -1.867529     0.000469
         -0.295182     0.046655    -2.369140
    site 15:
         -2.063469     0.136459    -0.128378
          0.083873    -1.365310    -0.126895
         -0.028077    -0.147005    -2.052810
    site 16:
         -1.356612    -0.179469    -0.080774
         -0.238548    -2.625851    -0.395185
         -0.139905    -0.479688    -1.591102
    site 17:
         -1.980627    -0.554093     0.195636
         -0.452877    -2.256162     0.179195
          0.273207     0.231588    -1.380214
    site 18:
         -2.007646     0.527439    -0.109752
          0.561680    -1.900780    -0.020857
         -0.076140    -0.081844    -1.494102
    site 19:
         -1.888050    -0.631433     0.131432
         -0.541931    -2.287294     0.150959
          0.103996     0.311281    -1.590385
    site 20:
         -1.887944     0.500823     0.130392
          0.482630    -1.741409     0.283197
          0.073302     0.192430    -1.911353
    site 21:
         -1.743758     0.146361    -0.166098
          0.153344    -1.475499    -0.188661
         -0.199748    -0.185197    -2.395642
    site 22:
         -2.180636     0.146939    -0.049974
          0.063350    -1.172830    -0.148268
         -0.121289    -0.172404    -2.377544
    site 23:
         -2.039887    -0.205196    -0.045667
         -0.339761    -2.400181    -0.386514
         -0.037420    -0.462892    -1.379226
    site 24:
         -1.489047     0.055098    -0.308677
          0.072542    -1.456328    -0.148787
         -0.403874    -0.106850    -2.584557
    site 25:
         -2.020280     0.587467     0.026570
          0.535589    -1.788783    -0.100648
          0.126354    -0.160686    -1.899316
    site 26:
         -1.688377    -0.664546    -0.143791
         -0.668041    -2.038824    -0.189058
         -0.076460    -0.007411    -2.287791
    site 27:
         -2.021775    -0.608664     0.057146
         -0.444601    -2.181180     0.157788
          0.143236     0.144331    -1.529895
    site 28:
         -1.820764     0.501397     0.252836
          0.513348    -1.615256     0.215975
          0.243004     0.202305    -2.209437
    site 29:
         -2.193011     0.164580    -0.074777
          0.103361    -1.132065    -0.186025
         -0.003155    -0.166328    -2.225347
    site 30:
         -1.330202    -0.226199     0.066903
         -0.270410    -2.664259    -0.159409
         -0.017022    -0.254525    -1.851215
    site 31:
         -2.178143    -0.062128     0.191774
          0.069838    -2.738966     0.084421
          0.236960     0.151190    -1.170690
    site 32:
         -2.366905     0.447760    -0.131428
          0.436615    -1.956426    -0.061686
         -0.033594    -0.071270    -1.411747
    site 33:
          2.672665    -0.030677    -0.122635
         -0.014940     2.551714     0.009615
         -0.105425     0.020838     2.769554
    site 34:
          2.655237    -0.040399    -0.075038
         -0.018499     2.527538    -0.033082
         -0.067155    -0.003408     2.712366
    site 35:
          3.651052    -0.136774    -0.308214
         -0.121089     3.322002     0.017962
         -0.298317     0.044471     3.697789
  Z* charge neutrality: 0.01225365 e pre-enforcement
  ε∞ is read to err by 0.005111, Z* by 0.007542 e
```

This build chooses its own k-points for the field. Its relative estimates, times the values, put the error of ε∞ at 0.00511 and that of the charges at 0.00754 e.

The principal values of the electronic permittivity ε∞ are 3.270, 3.275 and 3.321, with a mean of 3.289. Their square roots, 1.808, 1.810 and 1.822, are the refractive indices well below the gap and above the vibrations.

## Born charges

A Born charge Z*(αβ) is the dipole along α that appears for each Å that the atom moves along β, which is also the force along β in a field along α. The charges have to sum to zero over the cell. Our DFT code's raw ones missed that by 0.012 e, which it took off itself. The printed tensors come to the following in e, for one atom of each site:

| Site | Atoms | Mean | Principal values of the symmetric part |
| --- | --- | --- | --- |
| B1 | 1 | 2.618 | 2.40 2.69 2.77 |
| B2 | 1 | 2.544 | 2.42 2.57 2.65 |
| B3 | 1 | 2.650 | 2.45 2.69 2.81 |
| B4 | 1 | 2.568 | 2.26 2.53 2.91 |
| B5 | 1 | 2.622 | 2.38 2.54 2.95 |
| B6 | 1 | 2.594 | 2.42 2.60 2.76 |
| B7 | 1 | 2.544 | 2.17 2.47 3.00 |
| B8 | 1 | 2.539 | 2.19 2.56 2.87 |
| B9 | 1 | 2.550 | 2.26 2.40 2.99 |
| B10 | 1 | 2.549 | 2.13 2.42 3.09 |
| B11 | 1 | 2.578 | 2.33 2.51 2.89 |
| B12 | 1 | 2.576 | 2.48 2.56 2.69 |
| O1 | 1 | -1.890 | -2.69 -1.68 -1.30 |
| O2 | 1 | -1.866 | -2.26 -2.11 -1.23 |
| O3 | 1 | -1.896 | -2.43 -1.87 -1.38 |
| O4 | 1 | -1.827 | -2.14 -2.03 -1.32 |
| O5 | 1 | -1.858 | -2.82 -1.44 -1.31 |
| O6 | 1 | -1.872 | -2.71 -1.61 -1.30 |
| O7 | 1 | -1.801 | -2.50 -1.56 -1.34 |
| O8 | 1 | -1.922 | -2.76 -1.55 -1.45 |
| O9 | 1 | -1.847 | -2.33 -1.98 -1.23 |
| O10 | 1 | -1.872 | -2.47 -1.80 -1.35 |
| O11 | 1 | -1.910 | -2.42 -2.17 -1.14 |
| O12 | 1 | -1.940 | -2.67 -1.93 -1.22 |
| O13 | 1 | -1.843 | -2.70 -1.52 -1.31 |
| O14 | 1 | -1.903 | -2.51 -1.87 -1.33 |
| O15 | 1 | -2.005 | -2.62 -2.22 -1.17 |
| O16 | 1 | -1.911 | -2.66 -1.58 -1.49 |
| O17 | 1 | -1.882 | -2.33 -2.20 -1.11 |
| O18 | 1 | -1.850 | -2.26 -2.20 -1.09 |
| O19 | 1 | -1.949 | -2.75 -1.81 -1.28 |
| O20 | 1 | -2.029 | -2.75 -2.22 -1.12 |
| O21 | 1 | -1.912 | -2.65 -1.71 -1.38 |
| Sr1 | 1 | 2.665 | 2.55 2.60 2.85 |
| Sr2 | 1 | 2.632 | 2.51 2.62 2.76 |
| Sn1 | 1 | 3.557 | 3.26 3.42 4.00 |

The mean Born charges are +2.58 on B (nominally +3), -1.89 on O (nominally -2), +2.65 on Sr (nominally +2) and +3.56 on Sn (nominally +2). A Born charge differs from the ion's own charge because electrons shift along the bonds as their lengths change. The nominal charges are only those assumed for the formula, and needn't be the ions' own.

## The lattice's part

In a slow field the ions move too, along the modes that were calculated for the vibrations at Γ. A mode with the mass-weighted eigenvector e has the dipole p(α) = Σ Z*(αβ) e(β)/√m, summed over the atoms, and adds 4π(e²/4πε₀) p(α) p(β)/(V ω²) to the permittivity, where e²/4πε₀ = 14.400 eV Å.

For the mode that adds most, at 26 cm⁻¹ (A), |p|² is 0.32565 e²/amu, ω² is 0.00256 eV/Å²/amu and V is 302.90 Å³. So it adds 4π × 14.400 × 0.32565/(302.90 × 0.00256) = 76.011 to the trace, or 25.337 to the mean. All the real modes that carry a dipole follow.

| cm⁻¹ | Symmetry | Dipole p (e/√amu) | Δε xx | yy | zz | yz | xz | xy | Mean |
| --- | --- | --- | --- | --- | --- | --- | --- | --- | --- |
| 26.4 | A | 0.3856 0.2040 -0.3679 | 34.707 | 9.718 | 31.587 | -17.520 | -33.110 | 18.365 | 25.337 |
| 97.5 | A | -0.1106 0.0110 0.2210 | 0.209 | 0.002 | 0.834 | 0.042 | -0.417 | -0.021 | 0.348 |
| 101.3 | A | 0.0996 0.1011 -0.0293 | 0.157 | 0.162 | 0.014 | -0.047 | -0.046 | 0.160 | 0.111 |
| 112.2 | A | 0.1209 -0.1318 0.1316 | 0.189 | 0.224 | 0.223 | -0.224 | 0.205 | -0.206 | 0.212 |
| 117.7 | A | 0.3213 0.3975 -0.0631 | 1.209 | 1.852 | 0.047 | -0.294 | -0.238 | 1.496 | 1.036 |
| 127.4 | A | -0.0705 0.0181 -0.0177 | 0.050 | 0.003 | 0.003 | -0.003 | 0.012 | -0.013 | 0.019 |
| 131.8 | A | 0.1502 -0.0305 0.0163 | 0.211 | 0.009 | 0.002 | -0.005 | 0.023 | -0.043 | 0.074 |
| 149.4 | A | -0.4375 0.2460 -0.3631 | 1.394 | 0.441 | 0.960 | -0.650 | 1.157 | -0.784 | 0.932 |
| 160.6 | A | 0.2059 -0.4759 -0.5229 | 0.267 | 1.427 | 1.723 | 1.568 | -0.678 | -0.617 | 1.139 |
| 176.9 | A | 0.0218 -0.0351 -0.0812 | 0.002 | 0.006 | 0.034 | 0.015 | -0.009 | -0.004 | 0.014 |
| 180.9 | A | -0.0079 0.0471 0.0730 | 0.000 | 0.011 | 0.026 | 0.017 | -0.003 | -0.002 | 0.013 |
| 219.3 | A | 0.0361 0.0102 0.0099 | 0.004 | 0.000 | 0.000 | 0.000 | 0.001 | 0.001 | 0.002 |
| 221.3 | A | 0.0308 -0.0154 0.0114 | 0.003 | 0.001 | 0.000 | -0.001 | 0.001 | -0.002 | 0.001 |
| 251.0 | A | -0.0405 0.0413 0.0076 | 0.004 | 0.004 | 0.000 | 0.001 | -0.001 | -0.004 | 0.003 |
| 255.4 | A | -0.0004 -0.0032 -0.0098 | 0.000 | 0.000 | 0.000 | 0.000 | 0.000 | 0.000 | 0.000 |
| 262.5 | A | -0.1289 -0.0803 0.1618 | 0.039 | 0.015 | 0.062 | -0.031 | -0.049 | 0.024 | 0.039 |
| 268.9 | A | 0.1546 -0.0674 0.0851 | 0.054 | 0.010 | 0.016 | -0.013 | 0.030 | -0.023 | 0.027 |
| 295.7 | A | -0.0494 0.0326 0.0145 | 0.005 | 0.002 | 0.000 | 0.001 | -0.001 | -0.003 | 0.002 |
| 300.9 | A | -0.0324 -0.0394 -0.0249 | 0.002 | 0.003 | 0.001 | 0.002 | 0.001 | 0.002 | 0.002 |
| 301.1 | A | 0.0090 0.0396 0.0300 | 0.000 | 0.003 | 0.002 | 0.002 | 0.000 | 0.001 | 0.002 |
| 307.1 | A | -0.0089 0.0470 -0.0022 | 0.000 | 0.004 | 0.000 | 0.000 | 0.000 | -0.001 | 0.001 |
| 318.3 | A | 0.0509 0.1172 0.0271 | 0.004 | 0.022 | 0.001 | 0.005 | 0.002 | 0.010 | 0.009 |
| 348.9 | A | 0.0087 0.0526 0.0277 | 0.000 | 0.004 | 0.001 | 0.002 | 0.000 | 0.001 | 0.002 |
| 351.7 | A | -0.0732 0.0526 -0.0931 | 0.007 | 0.004 | 0.011 | -0.006 | 0.009 | -0.005 | 0.007 |
| 356.4 | A | 0.1570 -0.0708 0.1233 | 0.032 | 0.006 | 0.019 | -0.011 | 0.025 | -0.014 | 0.019 |
| 377.3 | A | 0.0009 0.0377 -0.0054 | 0.000 | 0.002 | 0.000 | 0.000 | 0.000 | 0.000 | 0.001 |
| 382.0 | A | 0.0291 -0.0279 0.1033 | 0.001 | 0.001 | 0.012 | -0.003 | 0.003 | -0.001 | 0.005 |
| 405.6 | A | 0.0007 -0.0253 0.0349 | 0.000 | 0.001 | 0.001 | -0.001 | 0.000 | 0.000 | 0.001 |
| 406.4 | A | 0.1024 -0.0558 0.0841 | 0.010 | 0.003 | 0.007 | -0.005 | 0.008 | -0.006 | 0.007 |
| 412.8 | A | -0.0282 -0.0335 -0.0319 | 0.001 | 0.001 | 0.001 | 0.001 | 0.001 | 0.001 | 0.001 |
| 432.5 | A | -0.0214 -0.0208 0.0115 | 0.000 | 0.000 | 0.000 | 0.000 | 0.000 | 0.000 | 0.000 |
| 437.5 | A | 0.0213 -0.0821 -0.1243 | 0.000 | 0.006 | 0.013 | 0.009 | -0.002 | -0.001 | 0.006 |
| 449.8 | A | 0.0815 -0.1706 -0.1640 | 0.005 | 0.023 | 0.022 | 0.022 | -0.011 | -0.011 | 0.017 |
| 471.3 | A | -0.0310 0.0209 -0.0308 | 0.001 | 0.000 | 0.001 | 0.000 | 0.001 | 0.000 | 0.001 |
| 474.5 | A | -0.0712 0.0176 -0.0339 | 0.004 | 0.000 | 0.001 | 0.000 | 0.002 | -0.001 | 0.002 |
| 479.5 | A | -0.0391 0.0107 -0.0119 | 0.001 | 0.000 | 0.000 | 0.000 | 0.000 | 0.000 | 0.000 |
| 496.9 | A | 0.0038 -0.0892 0.0516 | 0.000 | 0.005 | 0.002 | -0.003 | 0.000 | 0.000 | 0.002 |
| 501.6 | A | -0.0798 0.0527 0.0806 | 0.004 | 0.002 | 0.004 | 0.003 | -0.004 | -0.003 | 0.003 |
| 509.8 | A | -0.1929 -0.0257 0.1993 | 0.023 | 0.000 | 0.025 | -0.003 | -0.024 | 0.003 | 0.016 |
| 519.8 | A | -0.1253 0.0972 -0.0216 | 0.009 | 0.006 | 0.000 | -0.001 | 0.002 | -0.007 | 0.005 |
| 522.7 | A | 0.0536 -0.0689 0.0570 | 0.002 | 0.003 | 0.002 | -0.002 | 0.002 | -0.002 | 0.002 |
| 547.0 | A | 0.2650 -0.1198 0.2088 | 0.038 | 0.008 | 0.024 | -0.014 | 0.030 | -0.017 | 0.023 |
| 573.1 | A | 0.0159 -0.1238 -0.1128 | 0.000 | 0.008 | 0.006 | 0.007 | -0.001 | -0.001 | 0.005 |
| 580.2 | A | -0.0065 -0.0255 0.0792 | 0.000 | 0.000 | 0.003 | -0.001 | 0.000 | 0.000 | 0.001 |
| 594.3 | A | 0.0634 -0.0278 -0.1816 | 0.002 | 0.000 | 0.015 | 0.002 | -0.005 | -0.001 | 0.006 |
| 596.3 | A | 0.0565 0.0278 0.1494 | 0.001 | 0.000 | 0.010 | 0.002 | 0.004 | 0.001 | 0.004 |
| 609.5 | A | 0.1602 0.1631 -0.0140 | 0.011 | 0.012 | 0.000 | -0.001 | -0.001 | 0.011 | 0.008 |
| 614.0 | A | -0.3172 -0.2682 0.2809 | 0.043 | 0.031 | 0.034 | -0.032 | -0.038 | 0.037 | 0.036 |
| 620.8 | A | -0.2612 0.1586 -0.0280 | 0.029 | 0.011 | 0.000 | -0.002 | 0.003 | -0.017 | 0.013 |
| 623.8 | A | 0.5823 -0.3113 0.4968 | 0.142 | 0.040 | 0.103 | -0.065 | 0.121 | -0.076 | 0.095 |
| 626.2 | A | 0.1470 -0.0051 0.2444 | 0.009 | 0.000 | 0.025 | -0.001 | 0.015 | 0.000 | 0.011 |
| 632.0 | A | -0.0734 0.0000 -0.3102 | 0.002 | 0.000 | 0.039 | 0.000 | 0.009 | 0.000 | 0.014 |
| 638.7 | A | 0.0851 0.0192 0.1223 | 0.003 | 0.000 | 0.006 | 0.001 | 0.004 | 0.001 | 0.003 |
| 648.6 | A | -0.3485 -0.6918 0.0122 | 0.047 | 0.185 | 0.000 | -0.003 | -0.002 | 0.093 | 0.077 |
| 650.2 | A | 0.9416 -0.2978 -1.0723 | 0.341 | 0.034 | 0.442 | 0.123 | -0.388 | -0.108 | 0.272 |
| 655.5 | A | -0.0675 -0.5360 -0.1822 | 0.002 | 0.109 | 0.013 | 0.037 | 0.005 | 0.014 | 0.041 |
| 659.3 | A | -0.0968 0.1140 -0.0735 | 0.003 | 0.005 | 0.002 | -0.003 | 0.003 | -0.004 | 0.003 |
| 684.0 | A | -0.0575 0.0238 -0.2785 | 0.001 | 0.000 | 0.027 | -0.002 | 0.006 | 0.000 | 0.009 |
| 687.0 | A | -0.0600 -0.0731 -0.4186 | 0.001 | 0.002 | 0.060 | 0.011 | 0.009 | 0.002 | 0.021 |
| 699.6 | A | 0.0665 -0.0198 -0.1673 | 0.001 | 0.000 | 0.009 | 0.001 | -0.004 | 0.000 | 0.004 |
| 701.4 | A | 0.5526 -0.1848 0.4020 | 0.101 | 0.011 | 0.053 | -0.025 | 0.073 | -0.034 | 0.055 |
| 720.9 | A | 0.1816 0.0668 0.0084 | 0.010 | 0.001 | 0.000 | 0.000 | 0.000 | 0.004 | 0.004 |
| 745.0 | A | -1.3921 0.7910 -1.3472 | 0.567 | 0.183 | 0.531 | -0.312 | 0.549 | -0.322 | 0.427 |
| 761.3 | A | 0.3200 -0.0587 0.0273 | 0.029 | 0.001 | 0.000 | 0.000 | 0.002 | -0.005 | 0.010 |
| 768.2 | A | 0.0754 -0.1122 -0.0745 | 0.002 | 0.003 | 0.002 | 0.002 | -0.002 | -0.002 | 0.002 |
| 783.7 | A | -0.0882 0.2439 -0.1580 | 0.002 | 0.016 | 0.007 | -0.010 | 0.004 | -0.006 | 0.008 |
| 791.5 | A | 0.5582 0.2640 -0.3838 | 0.081 | 0.018 | 0.038 | -0.026 | -0.056 | 0.038 | 0.046 |
| 797.1 | A | 0.3131 -0.4072 -0.6492 | 0.025 | 0.042 | 0.108 | 0.068 | -0.052 | -0.033 | 0.058 |
| 803.6 | A | 1.1677 0.8357 -0.8284 | 0.343 | 0.176 | 0.173 | -0.174 | -0.243 | 0.245 | 0.230 |
| 818.2 | A | 0.5828 -0.1160 0.2854 | 0.082 | 0.003 | 0.020 | -0.008 | 0.040 | -0.016 | 0.035 |
| 826.5 | A | 0.0528 -0.1921 -0.0239 | 0.001 | 0.009 | 0.000 | 0.001 | 0.000 | -0.002 | 0.003 |
| 834.0 | A | 0.1722 -0.0687 -0.1893 | 0.007 | 0.001 | 0.008 | 0.003 | -0.008 | -0.003 | 0.005 |
| 848.3 | A | 0.0620 0.2650 -0.1633 | 0.001 | 0.016 | 0.006 | -0.010 | -0.002 | 0.004 | 0.008 |
| 872.3 | A | -0.2712 0.2613 0.0431 | 0.016 | 0.015 | 0.000 | 0.002 | -0.002 | -0.015 | 0.010 |
| 874.6 | A | 0.1340 0.0393 -0.1630 | 0.004 | 0.000 | 0.006 | -0.001 | -0.005 | 0.001 | 0.003 |
| 881.8 | A | -0.2692 0.4214 0.6598 | 0.015 | 0.037 | 0.091 | 0.058 | -0.037 | -0.024 | 0.048 |
| 886.1 | A | -0.5055 0.5077 0.8906 | 0.053 | 0.053 | 0.164 | 0.094 | -0.093 | -0.053 | 0.090 |
| 895.2 | A | 0.3159 -0.0311 -0.3581 | 0.020 | 0.000 | 0.026 | 0.002 | -0.023 | -0.002 | 0.015 |
| 920.3 | A | 0.2797 0.4570 -0.4453 | 0.015 | 0.040 | 0.038 | -0.039 | -0.024 | 0.025 | 0.031 |
| 929.2 | A | -0.7678 -0.3939 0.3477 | 0.111 | 0.029 | 0.023 | -0.026 | -0.050 | 0.057 | 0.054 |
| 945.9 | A | -0.7430 -0.3722 0.5009 | 0.100 | 0.025 | 0.046 | -0.034 | -0.068 | 0.050 | 0.057 |
| 970.4 | A | -0.1830 -1.3485 0.0345 | 0.006 | 0.314 | 0.000 | -0.008 | -0.001 | 0.043 | 0.107 |
| 985.2 | A | 0.8326 0.3446 0.7300 | 0.116 | 0.020 | 0.089 | 0.042 | 0.102 | 0.048 | 0.075 |
| 1002.4 | A | 0.2377 0.0687 0.5217 | 0.009 | 0.001 | 0.044 | 0.006 | 0.020 | 0.003 | 0.018 |
| 1014.2 | A | 0.1719 -0.1155 0.0791 | 0.005 | 0.002 | 0.001 | -0.001 | 0.002 | -0.003 | 0.003 |
| 1020.1 | A | -0.4429 -2.1211 -0.3549 | 0.031 | 0.702 | 0.020 | 0.118 | 0.025 | 0.147 | 0.251 |
| 1036.7 | A | 0.3162 0.4238 0.0938 | 0.015 | 0.027 | 0.001 | 0.006 | 0.004 | 0.020 | 0.015 |
| 1042.5 | A | -0.9033 0.3370 -0.8777 | 0.122 | 0.017 | 0.115 | -0.044 | 0.118 | -0.045 | 0.085 |
| 1053.5 | A | -0.4052 -0.0957 0.2142 | 0.024 | 0.001 | 0.007 | -0.003 | -0.013 | 0.006 | 0.011 |
| 1069.5 | A | 0.2434 -0.7354 -0.7721 | 0.008 | 0.077 | 0.085 | 0.081 | -0.027 | -0.025 | 0.057 |
| 1074.8 | A | -0.0617 0.1522 -0.0181 | 0.001 | 0.003 | 0.000 | 0.000 | 0.000 | -0.001 | 0.001 |
| 1088.3 | A | 0.3075 -0.0932 -0.0377 | 0.013 | 0.001 | 0.000 | 0.000 | -0.002 | -0.004 | 0.005 |
| 1096.8 | A | 0.7560 -0.2973 -0.4320 | 0.077 | 0.012 | 0.025 | 0.017 | -0.044 | -0.030 | 0.038 |
| 1107.4 | A | 0.2413 0.1657 -0.1482 | 0.008 | 0.004 | 0.003 | -0.003 | -0.005 | 0.005 | 0.005 |
| 1112.4 | A | 0.0287 0.0956 -0.6567 | 0.000 | 0.001 | 0.057 | -0.008 | -0.002 | 0.000 | 0.019 |
| 1128.7 | A | -0.0198 0.2512 0.1615 | 0.000 | 0.008 | 0.003 | 0.005 | 0.000 | -0.001 | 0.004 |
| 1133.4 | A | 0.2782 -0.1499 0.6462 | 0.010 | 0.003 | 0.053 | -0.012 | 0.023 | -0.005 | 0.022 |
| 1157.2 | A | -0.7718 0.5125 -0.5133 | 0.072 | 0.032 | 0.032 | -0.032 | 0.048 | -0.048 | 0.045 |
| 1172.4 | A | 0.0769 -0.2846 -0.0932 | 0.001 | 0.010 | 0.001 | 0.003 | -0.001 | -0.003 | 0.004 |
| 1185.3 | A | -0.2794 0.2466 0.2089 | 0.009 | 0.007 | 0.005 | 0.006 | -0.007 | -0.008 | 0.007 |
| 1186.6 | A | -0.1123 -0.2096 -0.0713 | 0.001 | 0.005 | 0.001 | 0.002 | 0.001 | 0.003 | 0.002 |
| 1206.9 | A | 0.0651 0.1932 0.1937 | 0.000 | 0.004 | 0.004 | 0.004 | 0.001 | 0.001 | 0.003 |
| 1220.1 | A | 0.1029 0.5600 0.4647 | 0.001 | 0.034 | 0.024 | 0.028 | 0.005 | 0.006 | 0.020 |
| 1225.2 | A | 0.0779 0.8820 0.3693 | 0.001 | 0.084 | 0.015 | 0.035 | 0.003 | 0.007 | 0.033 |
| 1254.0 | A | -0.0982 0.2002 0.1507 | 0.001 | 0.004 | 0.002 | 0.003 | -0.002 | -0.002 | 0.002 |

With ε∞, the static permittivity is:

```
 44.689   18.230  -33.101
 18.230   19.765  -17.250
-33.101  -17.250   41.705
```

Its principal values are 10.00, 10.30 and 85.86, with a mean of 35.39, of which the lattice gives 91%. It is the value at fixed cell shape, harmonic and at 0 K.

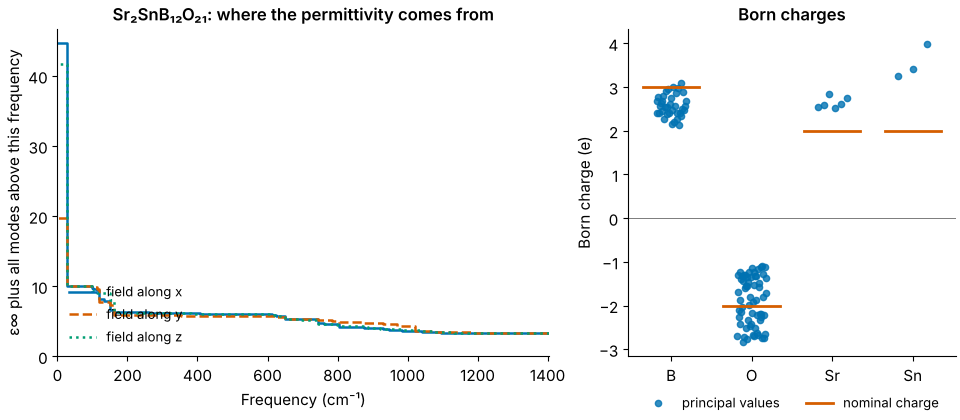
Left: the diagonal entries of the permittivity of polymorph F1 of Sr2SnB12O21, as ε∞ plus what each real polar mode adds, summed from the highest mode down, so that they reach the static values at zero frequency. Right: the three principal values of the Born charge of each site, by element.

## Longitudinal modes

A long longitudinal wave of polarisation carries its own field, which stiffens it. For a wave along the unit vector q, the dynamical matrix gains 4π(e²/4πε₀) (q·p)(q·p)′/(V q·ε∞·q) between any two polar modes. The table has the polar modes' frequencies in cm⁻¹, in order, without that field and for waves along each axis. A row needn't be one mode throughout, since the field mixes them.

| No field | q along x | q along y | q along z |
| --- | --- | --- | --- |
| 26.4 | 54.1 | 36.7 | 52.1 |
| 97.5 | 98.2 | 97.6 | 100.9 |
| 101.3 | 102.0 | 101.7 | 101.9 |
| 112.2 | 112.7 | 112.6 | 113.6 |
| 117.7 | 124.0 | 127.2 | 118.1 |
| 127.4 | 127.9 | 128.1 | 127.4 |
| 131.8 | 133.7 | 132.0 | 131.9 |
| 149.4 | 158.1 | 151.5 | 152.5 |
| 160.6 | 176.5 | 176.7 | 176.3 |
| 176.9 | 179.3 | 180.5 | 180.3 |
| 180.9 | 181.0 | 189.3 | 193.7 |
| 219.3 | 219.4 | 219.3 | 219.3 |
| 221.3 | 221.4 | 221.3 | 221.3 |
| 251.0 | 251.1 | 251.1 | 251.0 |
| 255.4 | 255.4 | 255.4 | 255.4 |
| 262.5 | 263.3 | 262.9 | 264.1 |
| 268.9 | 270.5 | 269.2 | 269.5 |
| 295.7 | 295.9 | 295.8 | 295.7 |
| 300.9 | 301.0 | 301.0 | 300.9 |
| 301.1 | 301.1 | 301.2 | 301.1 |
| 307.1 | 307.1 | 307.2 | 307.1 |
| 318.3 | 318.4 | 319.0 | 318.3 |
| 348.9 | 348.9 | 349.0 | 348.9 |
| 351.7 | 351.9 | 351.8 | 352.0 |
| 356.4 | 357.4 | 356.6 | 357.0 |
| 377.3 | 377.3 | 377.3 | 377.3 |
| 382.0 | 382.0 | 382.0 | 382.4 |
| 405.6 | 405.6 | 405.6 | 405.6 |
| 406.4 | 406.7 | 406.5 | 406.6 |
| 412.8 | 412.8 | 412.9 | 412.9 |
| 432.5 | 432.5 | 432.5 | 432.5 |
| 437.5 | 437.5 | 437.7 | 437.9 |
| 449.8 | 449.9 | 450.6 | 450.5 |
| 471.3 | 471.3 | 471.3 | 471.3 |
| 474.5 | 474.7 | 474.5 | 474.6 |
| 479.5 | 479.6 | 479.6 | 479.6 |
| 496.9 | 496.9 | 497.1 | 497.0 |
| 501.6 | 501.7 | 501.6 | 501.7 |
| 509.8 | 510.5 | 509.8 | 510.6 |
| 519.8 | 520.1 | 520.0 | 519.8 |
| 522.7 | 522.8 | 522.8 | 522.8 |
| 547.0 | 548.2 | 547.3 | 547.7 |
| 573.1 | 573.1 | 573.3 | 573.3 |
| 580.2 | 580.2 | 580.2 | 580.3 |
| 594.3 | 594.3 | 594.3 | 594.6 |
| 596.3 | 596.3 | 596.3 | 596.6 |
| 609.5 | 609.7 | 609.8 | 609.5 |
| 614.0 | 614.8 | 614.9 | 614.6 |
| 620.8 | 621.1 | 621.0 | 620.8 |
| 623.8 | 626.0 | 625.2 | 625.3 |
| 626.2 | 628.0 | 626.3 | 627.3 |
| 632.0 | 632.1 | 632.0 | 633.1 |
| 638.7 | 638.7 | 638.7 | 638.8 |
| 648.6 | 648.7 | 649.8 | 648.6 |
| 650.2 | 655.5 | 652.6 | 655.3 |
| 655.5 | 659.1 | 659.1 | 659.2 |
| 659.3 | 665.0 | 666.9 | 666.5 |
| 684.0 | 684.1 | 684.1 | 684.7 |
| 687.0 | 687.1 | 687.1 | 690.4 |
| 699.6 | 699.6 | 699.6 | 699.8 |
| 701.4 | 705.0 | 702.0 | 704.5 |
| 720.9 | 721.2 | 721.0 | 720.9 |
| 745.0 | 759.5 | 753.5 | 761.3 |
| 761.3 | 767.7 | 761.3 | 767.4 |
| 768.2 | 769.6 | 768.4 | 769.5 |
| 783.7 | 783.7 | 784.2 | 784.0 |
| 791.5 | 793.4 | 792.0 | 792.4 |
| 797.1 | 797.6 | 798.1 | 799.6 |
| 803.6 | 815.3 | 815.4 | 816.6 |
| 818.2 | 826.4 | 819.0 | 826.4 |
| 826.5 | 833.4 | 827.5 | 830.1 |
| 834.0 | 847.9 | 834.1 | 837.4 |
| 848.3 | 852.7 | 849.3 | 849.1 |
| 872.3 | 873.5 | 872.9 | 872.3 |
| 874.6 | 875.2 | 874.6 | 874.8 |
| 881.8 | 882.6 | 883.0 | 883.2 |
| 886.1 | 891.5 | 890.2 | 894.0 |
| 895.2 | 900.1 | 895.2 | 910.2 |
| 920.3 | 921.1 | 922.0 | 925.2 |
| 929.2 | 936.7 | 930.7 | 935.1 |
| 945.9 | 961.5 | 946.9 | 955.7 |
| 970.4 | 971.2 | 981.1 | 970.4 |
| 985.2 | 999.3 | 987.3 | 993.8 |
| 1002.4 | 1006.3 | 1002.4 | 1010.0 |
| 1014.2 | 1014.8 | 1014.2 | 1014.4 |
| 1020.1 | 1024.4 | 1036.0 | 1023.1 |
| 1036.7 | 1037.4 | 1042.0 | 1036.8 |
| 1042.5 | 1051.6 | 1053.4 | 1052.2 |
| 1053.5 | 1067.1 | 1064.0 | 1057.4 |
| 1069.5 | 1074.5 | 1074.7 | 1074.8 |
| 1074.8 | 1077.1 | 1088.2 | 1086.6 |
| 1088.3 | 1089.7 | 1095.3 | 1088.5 |
| 1096.8 | 1106.5 | 1106.8 | 1101.7 |
| 1107.4 | 1112.4 | 1112.2 | 1107.7 |
| 1112.4 | 1126.6 | 1125.8 | 1123.5 |
| 1128.7 | 1128.8 | 1132.7 | 1129.1 |
| 1133.4 | 1139.0 | 1144.1 | 1150.0 |
| 1157.2 | 1172.3 | 1168.3 | 1172.1 |
| 1172.4 | 1182.1 | 1179.2 | 1181.8 |
| 1185.3 | 1186.5 | 1186.1 | 1186.5 |
| 1186.6 | 1206.6 | 1193.0 | 1196.2 |
| 1206.9 | 1218.4 | 1207.7 | 1208.9 |
| 1220.1 | 1224.3 | 1221.6 | 1223.3 |
| 1225.2 | 1239.3 | 1253.0 | 1251.1 |
| 1254.0 | 1256.2 | 1323.9 | 1270.4 |

The Lyddane–Sachs–Teller relation checks the bookkeeping: the product of the squared frequencies with the field, over that without it, has to equal ε(0)/ε∞ along q. Along x the product is 13.607, and 44.689/3.284 = 13.607. Along y the product is 6.025, and 19.765/3.280 = 6.025. Along z the product is 12.632, and 41.705/3.302 = 12.632.

Over all directions the highest polar vibration reaches 1335 cm⁻¹, against 1254 without the field.

## Error bars

The response was calculated again on the same structure in HSE06, from a mesh of 3×3×2, to see how much rests on the functional. That run printed:

```
  ε∞ (high-frequency dielectric tensor):
        3.214933    -0.014841    -0.014402
       -0.014841     3.207170     0.013521
       -0.014402     0.013521     3.230897
  Born effective charges Z* (e; rows j = field, columns β = displacement):
    site 0:
         2.39847    0.01839   -0.14786
         0.05059    2.72490    0.05172
         0.11665    0.03989    2.69203
    site 1:
         2.43904    0.12563    0.00496
        -0.04386    2.61957   -0.02349
         0.09039   -0.02351    2.53353
    site 2:
         2.44596    0.04180    0.00853
        -0.00968    2.69062   -0.05300
        -0.02106    0.13175    2.78303
    site 3:
         2.51489    0.07817    0.13898
         0.07129    2.86255    0.10725
         0.04362   -0.14158    2.29209
    site 4:
         2.83417    0.17122    0.06747
         0.14648    2.61758    0.09781
         0.06826   -0.01163    2.38622
    site 5:
         2.54566    0.23370    0.13350
        -0.05180    2.59439   -0.06646
         0.13552    0.06463    2.60085
    site 6:
         2.81582   -0.27451   -0.02706
        -0.24000    2.35037    0.09332
        -0.13594    0.23849    2.43622
    site 7:
         2.54242    0.07418    0.17560
         0.10804    2.66544    0.09366
         0.32241    0.15487    2.36716
    site 8:
         2.33712   -0.18185   -0.10491
         0.02395    2.35678    0.19590
        -0.07488    0.02080    2.92569
    site 9:
         2.27723    0.00206    0.19749
         0.10496    3.05605    0.04856
         0.07888   -0.00292    2.27576
    site 10:
         2.46745    0.08898   -0.01665
        -0.04326    2.85784   -0.08083
        -0.12500   -0.03325    2.36574
    site 11:
         2.55374   -0.02445    0.09000
         0.11103    2.57721    0.14000
        -0.06028    0.02827    2.55590
    site 12:
        -1.73980   -0.62077    0.15490
        -0.61544   -2.16672    0.17198
         0.16205    0.24746   -1.74438
    site 13:
        -1.80262    0.43281    0.18199
         0.50751   -1.71388    0.20985
         0.07869    0.20612   -2.04922
    site 14:
        -1.44798   -0.01796   -0.19874
        -0.06131   -1.83998   -0.00095
        -0.28900    0.03973   -2.36277
    site 15:
        -2.05637    0.13763   -0.12728
         0.08263   -1.34897   -0.12301
        -0.02732   -0.14446   -2.04737
    site 16:
        -1.35437   -0.17662   -0.08223
        -0.24271   -2.62093   -0.39175
        -0.14058   -0.48036   -1.58618
    site 17:
        -1.97473   -0.55364    0.19303
        -0.44977   -2.24495    0.17960
         0.26848    0.23067   -1.38090
    site 18:
        -2.00069    0.52308   -0.10523
         0.55440   -1.88958   -0.02054
        -0.07163   -0.08002   -1.49325
    site 19:
        -1.88300   -0.62525    0.13201
        -0.54381   -2.26964    0.15137
         0.10556    0.31422   -1.58752
    site 20:
        -1.87920    0.49956    0.13326
         0.48137   -1.73112    0.28071
         0.07230    0.19340   -1.90642
    site 21:
        -1.73638    0.14112   -0.16693
         0.15065   -1.46946   -0.18239
        -0.20144   -0.18020   -2.38051
    site 22:
        -2.16961    0.14516   -0.05449
         0.06543   -1.16456   -0.14397
        -0.11589   -0.17097   -2.36237
    site 23:
        -2.03170   -0.20666   -0.04143
        -0.33784   -2.39969   -0.38474
        -0.03946   -0.46486   -1.37710
    site 24:
        -1.48970    0.05395   -0.30186
         0.07212   -1.45332   -0.14403
        -0.39508   -0.10495   -2.56455
    site 25:
        -2.01293    0.58099    0.02508
         0.52808   -1.78079   -0.09720
         0.12280   -0.15231   -1.88790
    site 26:
        -1.69091   -0.66270   -0.14883
        -0.66599   -2.03658   -0.18240
        -0.08266   -0.00455   -2.29178
    site 27:
        -2.01601   -0.60986    0.05964
        -0.44207   -2.17454    0.16241
         0.14528    0.14960   -1.52061
    site 28:
        -1.81213    0.50020    0.24932
         0.51183   -1.60608    0.21638
         0.23725    0.20693   -2.19370
    site 29:
        -2.18359    0.16206   -0.07296
         0.10642   -1.12416   -0.18183
        -0.00387   -0.16494   -2.21667
    site 30:
        -1.32790   -0.22457    0.06544
        -0.27358   -2.65489   -0.16251
        -0.01744   -0.25725   -1.83952
    site 31:
        -2.18037   -0.05547    0.19006
         0.08001   -2.73527    0.09291
         0.23219    0.15249   -1.17394
    site 32:
        -2.34349    0.45183   -0.12371
         0.44111   -1.93581   -0.05830
        -0.03261   -0.07019   -1.41334
    site 33:
         2.67634   -0.03167   -0.12083
        -0.01766    2.56095    0.01292
        -0.10325    0.02309    2.77468
    site 34:
         2.66212   -0.04135   -0.07265
        -0.01998    2.53732   -0.03026
        -0.06525   -0.00104    2.71894
    site 35:
         3.62304   -0.15518   -0.28759
        -0.13914    3.28936    0.02130
        -0.27772    0.04656    3.67217
  Z* charge neutrality: 4.599e-6 e pre-enforcement
```

Its mean ε∞ is 3.2177, and its Born charges differ from the first run's by at most 0.036 e.

The mean of ε∞ is 3.29 ± 0.01. Worked out again, it changes by 0.005 with ε∞ raised by the program's estimate of its error. With the field's response in HSE06 instead it is 3.22, which the error bar leaves out.

The mean static permittivity is 35.4 ± 3.2. Worked out again, it changes by 3.17 with every frequency raised by 3.78%, as the tests moved the first frozen mode, with its noise added in quadrature; by 0.13 with the Born charges raised by the program's estimate of their error; by 0.01 with ε∞ raised by the program's estimate of its error. In quadrature those give 3.17. With the field's response in HSE06 instead it is 34.7, which the error bar leaves out.

The error bars are numerical, and rounded up. They leave out the functional's own error, which is usually the larger, and all effects of temperature.

```
Our DFT code, r²SCAN, ε∞ and the Born charges: 36 atoms (P1 at rest), 4×3×3 k-points, 500 eV, 4 s on one NVIDIA H100 GPU
Our DFT code, HSE06, ε∞ and the Born charges: 36 atoms (P1 at rest), 3×3×2 k-points, 500 eV, 45 s on one NVIDIA H100 GPU
```

## Limits

The static value is harmonic, at 0 K and fixed cell shape, and leaves out any conduction by ions or electrons.
